# Charges and bonding: K6Rb6Tl6Hg7Au7F32, polymorph F1 (part 2 of 2)

Calculated with VASP (r²SCAN+rVV10 and r²SCAN).

The nominal charges in K6Rb6Tl6Hg7Au7F32 are K +1, Rb +1, Tl +1, Hg +1, Au +1 and F -1.

critic2 took 22.0 s, reading the grids included, with 16 threads (AMD EPYC).

| Element | Valence | Mean N | Hirshfeld charge (e) | Bader charge (e) |
| --- | --- | --- | --- | --- |
| Rb | 9 | 8.676 | +0.324 | +0.900 |
| K | 9 | 8.741 | +0.259 | +0.887 |
| Tl | 15 | 14.514 | +0.486 | +1.372 |
| Hg | 20 | 19.610 | +0.390 | +0.758 |
| Au | 19 | 18.933 | +0.067 | -0.020 |
| F | 7 | 7.300 | -0.300 | -0.754 |

The nominal charges are oxidation states that were assumed with the composition, and not calculated, so they need not be this structure's. Against them the mean Bader charges are Rb +0.90 for +1 (90%), K +0.89 for +1 (89%), Tl +1.37 for +1 (137%), Hg +0.76 for +1 (76%), Au -0.02 for +1 (the opposite sign) and F -0.75 for -1 (75%).

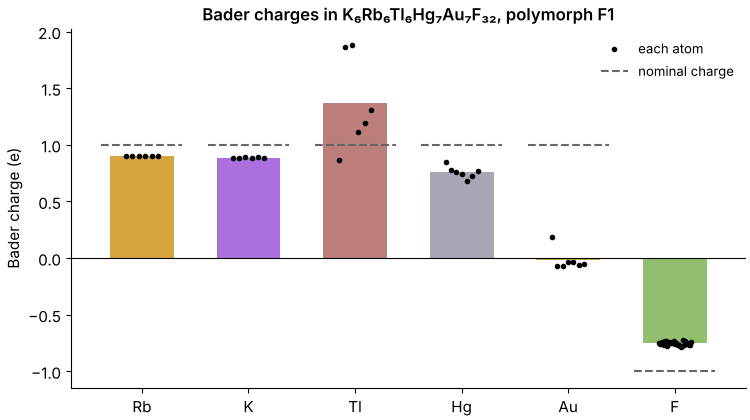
The Bader charge of each atom (dots) and each element's mean (bars), with the assumed nominal charges (dashed).

Neighbours are pairs with no third atom in the sphere that they span, and within 1.2 times either atom's nearest distance, with each distance scaled by the two covalent radii. A contact with under a fifth of the density of the densest one between the same elements is left out, as is one whose line dips twice. Along each pair's straight line the density of all electrons was interpolated, and its least value found. That lies close to the bond critical point of an unbent bond. It is low where closed shells touch, and higher where electrons are shared. Its place divides the distance into two radii.

| Pair | Distance (Å) | In the cell | Least density (e/Å³) | First radius (Å) | Second radius (Å) |
| --- | --- | --- | --- | --- | --- |
| Tl2–F12 | 2.140 | 1 | 0.584 | 1.16 | 0.98 |
| Tl3–F4 | 2.140 | 1 | 0.581 | 1.16 | 0.98 |
| Tl6–F7 | 2.145 | 1 | 0.576 | 1.16 | 0.99 |
| Tl2–F28 | 2.152 | 1 | 0.566 | 1.16 | 0.99 |
| Tl3–F3 | 2.158 | 1 | 0.554 | 1.17 | 0.99 |
| Tl3–F15 | 2.162 | 1 | 0.552 | 1.17 | 0.99 |
| Tl5–F20 | 2.187 | 1 | 0.515 | 1.18 | 1.01 |
| Tl2–F29 | 2.189 | 1 | 0.517 | 1.18 | 1.01 |
| Tl5–F6 | 2.191 | 1 | 0.512 | 1.18 | 1.01 |
| Tl2–F21 | 2.204 | 1 | 0.499 | 1.19 | 1.01 |
| Tl2–F22 | 2.209 | 1 | 0.494 | 1.19 | 1.02 |
| Tl2–F24 | 2.212 | 1 | 0.489 | 1.19 | 1.02 |
| Tl3–F26 | 2.217 | 1 | 0.483 | 1.20 | 1.02 |
| Tl3–F31 | 2.228 | 1 | 0.472 | 1.20 | 1.02 |
| Tl3–F16 | 2.236 | 1 | 0.455 | 1.21 | 1.03 |
| Tl6–F30 | 2.242 | 1 | 0.453 | 1.21 | 1.03 |
| Tl4–F25 | 2.244 | 1 | 0.443 | 1.21 | 1.03 |
| Tl4–F9 | 2.247 | 1 | 0.445 | 1.21 | 1.03 |
| Tl4–F27 | 2.299 | 1 | 0.391 | 1.24 | 1.06 |
| Tl5–F10 | 2.378 | 1 | 0.330 | 1.28 | 1.09 |
| Tl6–F1 | 2.389 | 1 | 0.319 | 1.29 | 1.10 |
| Tl6–F14 | 2.403 | 1 | 0.310 | 1.30 | 1.11 |
| Tl6–F13 | 2.457 | 1 | 0.279 | 1.33 | 1.13 |
| Hg4–F5 | 2.166 | 1 | 0.531 | 1.17 | 1.00 |
| Hg7–F32 | 2.166 | 1 | 0.534 | 1.17 | 1.00 |
| Hg2–F19 | 2.187 | 1 | 0.507 | 1.18 | 1.01 |
| Hg5–F2 | 2.211 | 1 | 0.482 | 1.19 | 1.02 |
| Hg1–F8 | 2.234 | 1 | 0.448 | 1.21 | 1.03 |
| Hg3–F1 | 2.238 | 1 | 0.450 | 1.21 | 1.03 |
| Hg6–F17 | 2.248 | 1 | 0.438 | 1.21 | 1.03 |
| Hg4–F25 | 2.259 | 1 | 0.420 | 1.22 | 1.04 |
| Hg7–F18 | 2.303 | 1 | 0.389 | 1.24 | 1.06 |
| Hg3–F14 | 2.309 | 1 | 0.382 | 1.25 | 1.06 |
| Hg7–F11 | 2.393 | 1 | 0.320 | 1.29 | 1.10 |
| Au1–F13 | 2.286 | 1 | 0.400 | 1.23 | 1.05 |
| Hg1–Hg2 | 2.764 | 1 | 0.354 | 1.38 | 1.38 |
| Tl4–Au2 | 2.676 | 1 | 0.421 | 1.34 | 1.34 |
| Tl5–Au6 | 2.713 | 1 | 0.397 | 1.36 | 1.36 |
| Tl6–Au5 | 2.818 | 1 | 0.326 | 1.41 | 1.41 |
| Tl5–Au7 | 2.864 | 1 | 0.301 | 1.43 | 1.43 |
| Tl6–Au3 | 2.910 | 1 | 0.282 | 1.46 | 1.46 |
| Tl4–Au5 | 3.043 | 1 | 0.211 | 1.52 | 1.52 |
| Hg4–Au1 | 2.656 | 1 | 0.441 | 1.33 | 1.33 |
| Hg5–Au6 | 2.676 | 1 | 0.418 | 1.34 | 1.34 |
| Hg1–Au7 | 2.693 | 1 | 0.411 | 1.35 | 1.35 |
| Hg2–Au7 | 2.695 | 1 | 0.413 | 1.35 | 1.35 |
| Hg6–Au2 | 2.701 | 1 | 0.403 | 1.38 | 1.32 |
| Hg7–Au7 | 2.756 | 1 | 0.352 | 1.38 | 1.38 |
| Hg7–Au4 | 2.767 | 1 | 0.361 | 1.38 | 1.38 |
| Hg3–Au5 | 2.772 | 1 | 0.349 | 1.39 | 1.39 |
| Hg4–Au4 | 2.789 | 1 | 0.337 | 1.39 | 1.39 |
| Hg5–Au4 | 2.820 | 1 | 0.328 | 1.41 | 1.41 |
| Hg3–Au2 | 2.843 | 1 | 0.296 | 1.42 | 1.42 |
| Hg6–Au3 | 2.857 | 1 | 0.299 | 1.43 | 1.43 |
| Hg7–Au3 | 2.858 | 1 | 0.293 | 1.43 | 1.43 |
| Hg6–Au5 | 2.862 | 1 | 0.289 | 1.43 | 1.43 |
| Hg3–Au3 | 2.911 | 1 | 0.265 | 1.46 | 1.46 |
| Hg3–Au4 | 2.981 | 1 | 0.231 | 1.49 | 1.49 |
| Hg5–Au2 | 3.012 | 1 | 0.207 | 1.51 | 1.51 |
| Hg4–Au6 | 3.071 | 1 | 0.199 | 1.54 | 1.54 |
| Hg7–Au1 | 3.110 | 1 | 0.169 | 1.55 | 1.55 |
| Au6–Au7 | 2.688 | 1 | 0.406 | 1.34 | 1.34 |
| Au3–Au5 | 2.694 | 1 | 0.405 | 1.35 | 1.35 |
| Au2–Au5 | 2.706 | 1 | 0.400 | 1.35 | 1.35 |
| Au2–Au3 | 2.721 | 1 | 0.384 | 1.36 | 1.36 |
| Au4–Au6 | 2.724 | 1 | 0.386 | 1.36 | 1.36 |
| Au3–Au4 | 2.755 | 1 | 0.364 | 1.38 | 1.38 |
| Au1–Au6 | 2.822 | 1 | 0.317 | 1.44 | 1.38 |
| Au1–Au3 | 2.823 | 1 | 0.309 | 1.41 | 1.41 |
| Au2–Au4 | 2.899 | 1 | 0.275 | 1.45 | 1.45 |
| Au4–Au7 | 2.962 | 1 | 0.245 | 1.48 | 1.48 |
| Au5–Au6 | 2.964 | 1 | 0.234 | 1.48 | 1.48 |
| Au1–Au5 | 2.979 | 1 | 0.232 | 1.49 | 1.49 |
| Au1–Au4 | 3.036 | 1 | 0.215 | 1.52 | 1.52 |
| Au3–Au6 | 3.146 | 1 | 0.172 | 1.57 | 1.57 |
| Au1–Au7 | 3.176 | 1 | 0.171 | 1.59 | 1.59 |
| Au3–Au7 | 3.180 | 1 | 0.175 | 1.59 | 1.59 |
| Au4–Au5 | 3.204 | 1 | 0.161 | 1.60 | 1.60 |
| K2–F5 | 2.509 | 1 | 0.162 | 1.30 | 1.20 |
| K4–F8 | 2.525 | 1 | 0.155 | 1.31 | 1.21 |
| K3–F27 | 2.540 | 1 | 0.149 | 1.32 | 1.22 |
| K5–F16 | 2.552 | 1 | 0.146 | 1.33 | 1.22 |
| K3–F32 | 2.558 | 1 | 0.145 | 1.33 | 1.23 |
| K1–F28 | 2.561 | 1 | 0.145 | 1.33 | 1.23 |
| K2–F4 | 2.564 | 1 | 0.145 | 1.33 | 1.23 |
| K4–F19 | 2.574 | 1 | 0.142 | 1.34 | 1.24 |
| K3–F30 | 2.575 | 1 | 0.137 | 1.34 | 1.24 |
| K1–F20 | 2.591 | 1 | 0.133 | 1.35 | 1.24 |
| K3–F12 | 2.593 | 1 | 0.134 | 1.35 | 1.24 |
| K2–F16 | 2.594 | 1 | 0.134 | 1.35 | 1.25 |
| K2–F23 | 2.615 | 1 | 0.128 | 1.36 | 1.26 |
| K1–F2 | 2.639 | 1 | 0.122 | 1.37 | 1.27 |
| K4–F5 | 2.640 | 1 | 0.118 | 1.37 | 1.27 |
| K1–F6 | 2.643 | 1 | 0.120 | 1.37 | 1.27 |
| K6–F31 | 2.650 | 1 | 0.115 | 1.38 | 1.27 |
| K1–F24 | 2.663 | 1 | 0.116 | 1.38 | 1.28 |
| K6–F1 | 2.673 | 1 | 0.111 | 1.39 | 1.28 |
| K3–F9 | 2.676 | 1 | 0.110 | 1.39 | 1.28 |
| K5–F24 | 2.681 | 1 | 0.105 | 1.39 | 1.29 |
| K6–F21 | 2.692 | 1 | 0.107 | 1.40 | 1.29 |
| K5–F29 | 2.694 | 1 | 0.103 | 1.40 | 1.29 |
| K6–F18 | 2.695 | 1 | 0.105 | 1.40 | 1.29 |
| K6–F13 | 2.699 | 1 | 0.105 | 1.40 | 1.30 |
| K5–F23 | 2.702 | 1 | 0.105 | 1.41 | 1.30 |
| K4–F17 | 2.707 | 1 | 0.100 | 1.41 | 1.30 |
| K5–F15 | 2.727 | 1 | 0.098 | 1.42 | 1.31 |
| K4–F26 | 2.740 | 1 | 0.092 | 1.42 | 1.32 |
| K6–F32 | 2.742 | 1 | 0.094 | 1.43 | 1.32 |
| K4–F2 | 2.769 | 1 | 0.092 | 1.44 | 1.33 |
| K2–F19 | 2.777 | 1 | 0.089 | 1.44 | 1.33 |
| K1–F23 | 2.787 | 1 | 0.086 | 1.45 | 1.34 |
| K3–F11 | 2.796 | 1 | 0.083 | 1.45 | 1.34 |
| K6–F22 | 2.838 | 1 | 0.078 | 1.48 | 1.36 |
| K5–F20 | 2.841 | 1 | 0.076 | 1.45 | 1.39 |
| K4–F25 | 2.846 | 1 | 0.073 | 1.48 | 1.37 |
| K2–F20 | 2.875 | 1 | 0.068 | 1.50 | 1.38 |
| K5–F6 | 2.893 | 1 | 0.069 | 1.48 | 1.42 |
| K2–F26 | 2.975 | 1 | 0.057 | 1.52 | 1.46 |
| K6–F7 | 3.066 | 1 | 0.047 | 1.56 | 1.50 |
| K3–F21 | 3.095 | 1 | 0.043 | 1.58 | 1.52 |
| Rb6–F3 | 2.583 | 1 | 0.178 | 1.39 | 1.19 |
| Rb6–F26 | 2.665 | 1 | 0.154 | 1.44 | 1.23 |
| Rb5–F9 | 2.667 | 1 | 0.148 | 1.44 | 1.23 |
| Rb1–F4 | 2.688 | 1 | 0.137 | 1.45 | 1.24 |
| Rb6–F28 | 2.698 | 1 | 0.136 | 1.46 | 1.24 |
| Rb4–F7 | 2.735 | 1 | 0.127 | 1.48 | 1.26 |
| Rb5–F18 | 2.739 | 1 | 0.126 | 1.48 | 1.26 |
| Rb3–F26 | 2.741 | 1 | 0.127 | 1.48 | 1.26 |
| Rb2–F28 | 2.763 | 1 | 0.119 | 1.49 | 1.27 |
| Rb4–F15 | 2.767 | 1 | 0.121 | 1.49 | 1.27 |
| Rb3–F10 | 2.772 | 1 | 0.115 | 1.50 | 1.28 |
| Rb6–F31 | 2.778 | 1 | 0.119 | 1.50 | 1.28 |
| Rb2–F3 | 2.792 | 1 | 0.111 | 1.51 | 1.28 |
| Rb2–F31 | 2.803 | 1 | 0.111 | 1.51 | 1.29 |
| Rb5–F32 | 2.807 | 1 | 0.104 | 1.52 | 1.29 |
| Rb2–F6 | 2.823 | 1 | 0.101 | 1.52 | 1.30 |
| Rb1–F1 | 2.827 | 1 | 0.102 | 1.53 | 1.30 |
| Rb4–F13 | 2.829 | 1 | 0.102 | 1.53 | 1.30 |
| Rb3–F2 | 2.830 | 1 | 0.105 | 1.53 | 1.30 |
| Rb1–F29 | 2.831 | 1 | 0.103 | 1.53 | 1.30 |
| Rb4–F22 | 2.833 | 1 | 0.101 | 1.53 | 1.30 |
| Rb3–F8 | 2.835 | 1 | 0.101 | 1.53 | 1.30 |
| Rb1–F7 | 2.842 | 1 | 0.100 | 1.51 | 1.34 |
| Rb5–F12 | 2.848 | 1 | 0.099 | 1.54 | 1.31 |
| Rb1–F30 | 2.852 | 1 | 0.098 | 1.54 | 1.31 |
| Rb3–F3 | 2.858 | 1 | 0.099 | 1.54 | 1.31 |
| Rb2–F24 | 2.863 | 1 | 0.098 | 1.55 | 1.32 |
| Rb3–F17 | 2.864 | 1 | 0.097 | 1.55 | 1.32 |
| Rb4–F14 | 2.884 | 1 | 0.092 | 1.56 | 1.33 |
| Rb5–F13 | 2.892 | 1 | 0.090 | 1.56 | 1.33 |
| Rb4–F1 | 2.941 | 1 | 0.081 | 1.59 | 1.35 |
| Rb3–F6 | 2.943 | 1 | 0.081 | 1.59 | 1.35 |
| Rb3–F19 | 2.947 | 1 | 0.082 | 1.59 | 1.36 |
| Rb6–F2 | 2.954 | 1 | 0.076 | 1.60 | 1.36 |
| Rb2–F21 | 2.968 | 1 | 0.078 | 1.57 | 1.39 |
| Rb6–F19 | 2.973 | 1 | 0.073 | 1.61 | 1.37 |
| Rb2–F22 | 2.990 | 1 | 0.074 | 1.58 | 1.41 |
| Rb5–F21 | 2.993 | 1 | 0.069 | 1.62 | 1.38 |
| Rb5–F22 | 3.013 | 1 | 0.070 | 1.60 | 1.42 |
| Rb4–F18 | 3.016 | 1 | 0.069 | 1.63 | 1.39 |
| Rb6–F4 | 3.036 | 1 | 0.067 | 1.61 | 1.43 |
| Rb4–F31 | 3.056 | 1 | 0.066 | 1.62 | 1.44 |
| Rb4–F3 | 3.085 | 1 | 0.062 | 1.64 | 1.45 |
| Rb1–F15 | 3.100 | 1 | 0.054 | 1.67 | 1.43 |
| Rb1–F24 | 3.179 | 1 | 0.051 | 1.68 | 1.49 |
| Rb1–F12 | 3.263 | 1 | 0.042 | 1.73 | 1.53 |
| Rb4–Tl3 | 3.450 | 1 | 0.056 | 1.69 | 1.76 |
| Rb1–Tl1 | 3.686 | 1 | 0.042 | 1.77 | 1.92 |
| Rb4–Hg3 | 3.521 | 1 | 0.050 | 1.73 | 1.80 |
| Rb3–Hg6 | 3.630 | 1 | 0.044 | 1.78 | 1.85 |
| Rb5–Au1 | 3.599 | 1 | 0.046 | 1.73 | 1.87 |
| K2–Hg2 | 3.534 | 1 | 0.042 | 1.63 | 1.91 |
| K4–Hg5 | 3.537 | 1 | 0.038 | 1.66 | 1.87 |
| K5–Tl5 | 3.567 | 1 | 0.039 | 1.68 | 1.89 |
| K5–Tl1 | 3.715 | 1 | 0.031 | 1.67 | 2.04 |
| K6–Rb4 | 3.616 | 1 | 0.023 | 1.74 | 1.88 |
| K4–Rb6 | 3.657 | 1 | 0.022 | 1.76 | 1.90 |
| K5–Rb2 | 3.689 | 1 | 0.020 | 1.77 | 1.92 |
| K4–Rb3 | 3.727 | 1 | 0.021 | 1.79 | 1.94 |
| K6–Rb5 | 3.777 | 1 | 0.018 | 1.81 | 1.96 |
| Rb3–Rb6 | 3.699 | 1 | 0.028 | 1.85 | 1.85 |
| Rb4–Rb5 | 3.830 | 1 | 0.021 | 1.92 | 1.92 |
| Rb1–Rb4 | 3.936 | 1 | 0.017 | 1.97 | 1.97 |
| Rb2–Rb4 | 4.078 | 1 | 0.015 | 2.04 | 2.04 |
| Rb2–Rb5 | 4.161 | 1 | 0.012 | 2.08 | 2.08 |
| K1–K2 | 3.615 | 1 | 0.018 | 1.81 | 1.81 |

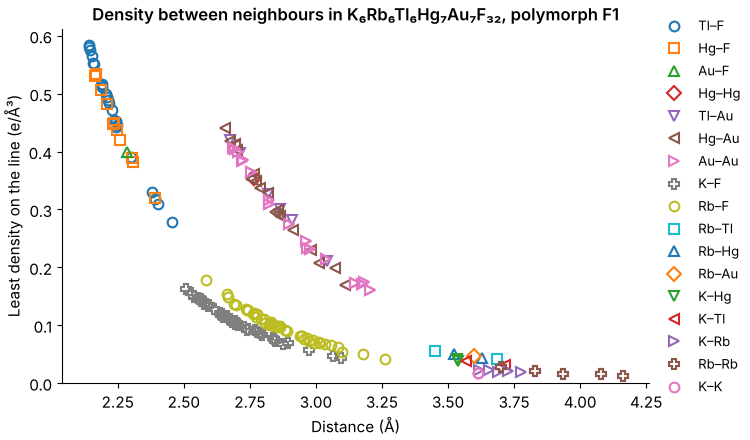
The least electron density on the straight line between each pair of neighbours, against their distance.

This is the density in e/Å³ along the densest contact of each pair of elements, against the share of the way from the first atom to the second.

| Share | Tl–F, 2.14 Å | Hg–F, 2.17 Å | Au–F, 2.29 Å | Hg–Hg, 2.76 Å | Tl–Au, 2.68 Å | Hg–Au, 2.66 Å | Au–Au, 2.69 Å | K–F, 2.51 Å | Rb–F, 2.58 Å | Rb–Tl, 3.45 Å | Rb–Hg, 3.52 Å | Rb–Au, 3.60 Å | K–Hg, 3.53 Å | K–Tl, 3.57 Å | K–Rb, 3.62 Å | Rb–Rb, 3.70 Å | K–K, 3.61 Å |
| --- | --- | --- | --- | --- | --- | --- | --- | --- | --- | --- | --- | --- | --- | --- | --- | --- | --- |
| 0.15 | 57.2 | 55.4 | 45 | 22.4 | 25.2 | 25.2 | 23.9 | 5.53 | 15.4 | 4.33 | 4.05 | 3.79 | 3.55 | 3.49 | 3.42 | 3.51 | 3.42 |
| 0.20 | 21.1 | 19.8 | 16.5 | 9.69 | 11 | 10.9 | 10.1 | 3.79 | 4.33 | 2.1 | 2 | 1.9 | 1.85 | 1.78 | 1.71 | 1.77 | 1.72 |
| 0.25 | 11.3 | 10.4 | 8.46 | 4.2 | 4.76 | 4.9 | 4.59 | 2.55 | 2.43 | 1.11 | 1.03 | 0.951 | 0.787 | 0.748 | 0.708 | 0.864 | 0.712 |
| 0.30 | 5.81 | 5.38 | 4.25 | 1.87 | 2.12 | 2.24 | 2.13 | 1.48 | 1.53 | 0.529 | 0.479 | 0.433 | 0.313 | 0.293 | 0.274 | 0.382 | 0.276 |
| 0.35 | 2.94 | 2.72 | 2.12 | 0.939 | 1.07 | 1.15 | 1.09 | 0.795 | 0.919 | 0.242 | 0.215 | 0.191 | 0.128 | 0.118 | 0.106 | 0.163 | 0.107 |
| 0.40 | 1.55 | 1.43 | 1.1 | 0.551 | 0.649 | 0.686 | 0.642 | 0.422 | 0.529 | 0.115 | 0.101 | 0.0885 | 0.0611 | 0.0565 | 0.045 | 0.0713 | 0.0447 |
| 0.45 | 0.904 | 0.834 | 0.631 | 0.395 | 0.475 | 0.494 | 0.457 | 0.238 | 0.307 | 0.0659 | 0.0577 | 0.0518 | 0.0425 | 0.0394 | 0.0252 | 0.0363 | 0.023 |
| 0.50 | 0.638 | 0.586 | 0.436 | 0.354 | 0.421 | 0.441 | 0.406 | 0.168 | 0.201 | 0.0556 | 0.0499 | 0.0473 | 0.0457 | 0.042 | 0.0243 | 0.0276 | 0.0179 |
| 0.55 | 0.587 | 0.538 | 0.404 | 0.397 | 0.463 | 0.49 | 0.454 | 0.175 | 0.179 | 0.0712 | 0.0662 | 0.0652 | 0.0665 | 0.0598 | 0.0391 | 0.0364 | 0.0231 |
| 0.60 | 0.703 | 0.652 | 0.498 | 0.555 | 0.639 | 0.68 | 0.638 | 0.257 | 0.236 | 0.12 | 0.115 | 0.115 | 0.117 | 0.102 | 0.0823 | 0.0714 | 0.0449 |
| 0.65 | 1.03 | 0.967 | 0.756 | 0.943 | 1.08 | 1.15 | 1.09 | 0.45 | 0.399 | 0.242 | 0.233 | 0.228 | 0.233 | 0.203 | 0.187 | 0.163 | 0.108 |
| 0.70 | 1.68 | 1.6 | 1.3 | 1.87 | 2.15 | 2.26 | 2.15 | 0.866 | 0.765 | 0.557 | 0.536 | 0.511 | 0.531 | 0.464 | 0.429 | 0.382 | 0.277 |
| 0.75 | 2.87 | 2.77 | 2.36 | 4.2 | 4.68 | 4.85 | 4.62 | 1.73 | 1.56 | 1.46 | 1.37 | 1.28 | 1.36 | 1.22 | 0.943 | 0.864 | 0.713 |
| 0.80 | 4.96 | 4.85 | 4.34 | 9.7 | 10.3 | 10.6 | 10.1 | 3.48 | 3.21 | 4.22 | 3.89 | 3.54 | 3.85 | 3.63 | 1.88 | 1.78 | 1.72 |
| 0.85 | 8.21 | 8.13 | 7.67 | 22.4 | 24.4 | 25 | 24 | 6.79 | 6.42 | 12.3 | 11.2 | 10.1 | 11.1 | 11.1 | 3.73 | 3.52 | 3.42 |

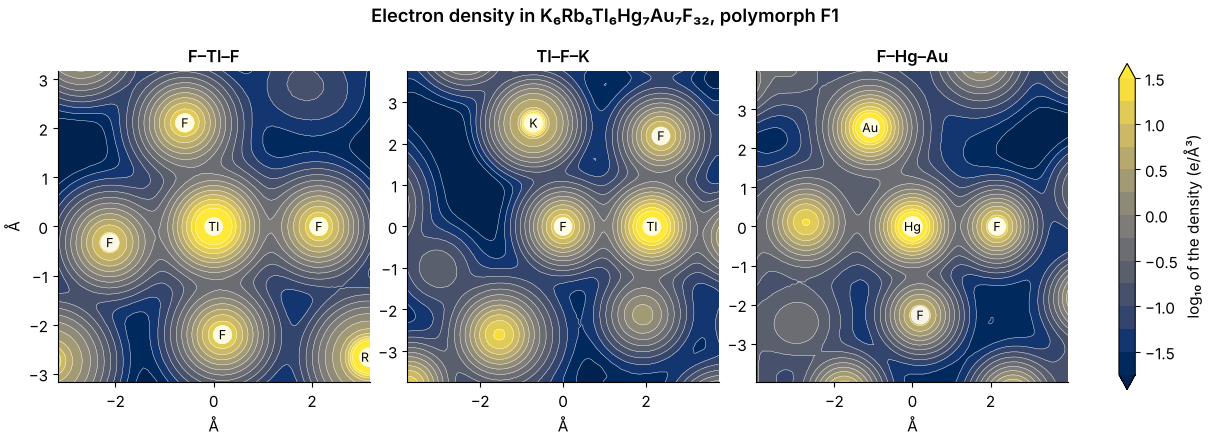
The density of all electrons in planes through F–Tl–F, Tl–F–K and F–Hg–Au, with contours a quarter of a decade apart. Atoms within 0.35 Å of a plane are labelled.

The electron localisation function, ELF, is near 1 where electrons pair, 0.5 in a uniform gas, and near 0 between closed shells. It was found from the smooth valence orbitals on a grid of 42×70×100 points, so it is only qualitative near a nucleus, and means nothing inside the cores. These are its values along the same lines.

| Share | Tl–F | Hg–F | Au–F | Hg–Hg | Tl–Au | Hg–Au | Au–Au | K–F | Rb–F | Rb–Tl | Rb–Hg | Rb–Au | K–Hg | K–Tl | K–Rb | Rb–Rb | K–K |
| --- | --- | --- | --- | --- | --- | --- | --- | --- | --- | --- | --- | --- | --- | --- | --- | --- | --- |
| 0.25 | 0.18 | 0.60 | 0.62 | 0.52 | 0.17 | 0.52 | 0.56 | 0.87 | 0.88 | 0.89 | 0.88 | 0.88 | 0.83 | 0.82 | 0.82 | 0.88 | 0.82 |
| 0.30 | 0.14 | 0.55 | 0.56 | 0.43 | 0.28 | 0.44 | 0.47 | 0.86 | 0.88 | 0.82 | 0.80 | 0.79 | 0.64 | 0.62 | 0.66 | 0.79 | 0.66 |
| 0.35 | 0.20 | 0.46 | 0.45 | 0.34 | 0.39 | 0.36 | 0.37 | 0.79 | 0.85 | 0.59 | 0.56 | 0.54 | 0.22 | 0.20 | 0.30 | 0.56 | 0.33 |
| 0.40 | 0.26 | 0.34 | 0.31 | 0.27 | 0.39 | 0.31 | 0.29 | 0.51 | 0.69 | 0.19 | 0.15 | 0.13 | 0.03 | 0.03 | 0.04 | 0.17 | 0.06 |
| 0.45 | 0.25 | 0.21 | 0.18 | 0.25 | 0.33 | 0.29 | 0.26 | 0.15 | 0.37 | 0.03 | 0.03 | 0.03 | 0.01 | 0.01 | 0.01 | 0.02 | 0.01 |
| 0.50 | 0.20 | 0.13 | 0.10 | 0.25 | 0.28 | 0.28 | 0.25 | 0.04 | 0.08 | 0.02 | 0.02 | 0.02 | 0.02 | 0.02 | 0.01 | 0.01 | 0.00 |
| 0.55 | 0.20 | 0.16 | 0.12 | 0.26 | 0.25 | 0.26 | 0.25 | 0.05 | 0.04 | 0.04 | 0.05 | 0.06 | 0.05 | 0.04 | 0.04 | 0.02 | 0.01 |
| 0.60 | 0.35 | 0.33 | 0.30 | 0.28 | 0.25 | 0.28 | 0.28 | 0.24 | 0.16 | 0.11 | 0.12 | 0.15 | 0.12 | 0.09 | 0.29 | 0.17 | 0.06 |
| 0.65 | 0.60 | 0.60 | 0.56 | 0.34 | 0.33 | 0.36 | 0.36 | 0.57 | 0.44 | 0.21 | 0.22 | 0.23 | 0.20 | 0.17 | 0.64 | 0.55 | 0.32 |
| 0.70 | 0.77 | 0.76 | 0.76 | 0.43 | 0.45 | 0.47 | 0.47 | 0.77 | 0.73 | 0.30 | 0.32 | 0.32 | 0.31 | 0.29 | 0.81 | 0.79 | 0.66 |
| 0.75 | 0.80 | 0.80 | 0.82 | 0.52 | 0.56 | 0.57 | 0.56 | 0.83 | 0.83 | 0.28 | 0.43 | 0.44 | 0.43 | 0.29 | 0.88 | 0.88 | 0.82 |

| Pair | Mean ELF where the density is least |
| --- | --- |
| Tl–F | 0.15 |
| Hg–F | 0.12 |
| Au–F | 0.11 |
| Hg–Hg | 0.25 |
| Tl–Au | 0.25 |
| Hg–Au | 0.22 |
| Au–Au | 0.20 |
| K–F | 0.03 |
| Rb–F | 0.03 |
| Rb–Tl | 0.02 |
| Rb–Hg | 0.02 |
| Rb–Au | 0.02 |
| K–Hg | 0.01 |
| K–Tl | 0.01 |
| K–Rb | 0.00 |
| Rb–Rb | 0.01 |
| K–K | 0.00 |

Its maxima above 0.6 that lie over 0.45 Å from every nucleus mark bonding pairs, lone pairs, or the closed outer shell of an anion or a cation. One this close to a heavy atom can lie inside its core. In a void with almost no density the function is unreliable. Those over 0.5 Å beyond the nearest atom's covalent radius aren't listed. This is the highest beside each site.

| Nearest site | ELF | Fractional position | Distance (Å) | Next nearest | Its distance (Å) |
| --- | --- | --- | --- | --- | --- |
| Rb6 | 0.90 | 0.476 0.871 0.810 | 0.76 | F26 | 2.23 |
| Rb2 | 0.90 | 0.833 0.757 0.760 | 0.78 | F31 | 2.40 |
| Rb1 | 0.90 | 0.500 0.343 0.640 | 0.74 | F29 | 2.29 |
| Rb5 | 0.90 | 0.024 0.800 0.480 | 0.77 | F9 | 2.18 |
| Rb3 | 0.90 | 0.952 0.700 0.990 | 0.78 | F17 | 2.28 |
| Rb4 | 0.90 | 0.095 0.143 0.560 | 0.74 | F14 | 2.16 |
| K1 | 0.88 | 0.286 0.557 0.850 | 0.67 | F28 | 2.18 |
| K3 | 0.88 | 0.690 0.757 0.380 | 0.69 | F32 | 2.11 |
| K5 | 0.88 | 0.976 0.343 0.800 | 0.70 | F23 | 2.31 |
| K2 | 0.88 | 0.476 0.114 0.920 | 0.66 | F16 | 2.22 |
| K6 | 0.88 | 0.619 0.014 0.500 | 0.68 | F32 | 2.27 |
| K4 | 0.88 | 0.262 0.829 0.030 | 0.68 | F19 | 2.12 |
| F27 | 0.85 | 0.762 0.729 0.290 | 0.55 | K3 | 1.99 |
| F16 | 0.85 | 0.857 0.186 0.870 | 0.55 | K5 | 2.14 |
| F15 | 0.85 | 0.048 0.200 0.740 | 0.57 | Tl3 | 2.31 |
| F25 | 0.85 | 0.167 0.886 0.150 | 0.56 | Hg4 | 2.32 |
| F7 | 0.85 | 0.690 0.186 0.590 | 0.53 | F1 | 2.31 |
| F12 | 0.85 | 0.381 0.600 0.530 | 0.54 | Tl2 | 2.32 |
| F5 | 0.85 | 0.476 0.071 0.060 | 0.57 | K2 | 2.27 |
| F3 | 0.85 | 0.048 0.914 0.810 | 0.55 | Rb6 | 2.21 |
| F4 | 0.85 | 0.476 0.157 0.740 | 0.54 | Rb1 | 2.34 |
| F10 | 0.85 | 0.667 0.614 0.010 | 0.59 | Rb3 | 2.34 |
| F31 | 0.85 | 0.667 0.000 0.670 | 0.56 | K6 | 2.26 |
| F19 | 0.85 | 0.119 0.014 0.910 | 0.57 | Hg2 | 2.31 |
| F32 | 0.85 | 0.738 0.886 0.390 | 0.54 | K3 | 2.04 |
| F1 | 0.85 | 0.476 0.171 0.510 | 0.55 | K6 | 2.13 |
| F2 | 0.85 | 0.357 0.643 0.930 | 0.58 | K1 | 2.26 |
| F28 | 0.85 | 0.452 0.729 0.760 | 0.54 | Rb6 | 2.21 |
| F8 | 0.85 | 0.714 0.786 0.080 | 0.52 | Rb3 | 2.34 |
| F29 | 0.85 | 0.571 0.443 0.700 | 0.56 | Rb1 | 2.39 |
| F21 | 0.85 | 0.714 0.771 0.540 | 0.57 | Tl2 | 2.45 |
| F26 | 0.85 | 0.667 0.943 0.920 | 0.55 | Tl3 | 2.34 |
| F18 | 0.85 | 0.286 0.029 0.430 | 0.52 | Rb5 | 2.29 |
| F17 | 0.85 | 0.048 0.700 0.090 | 0.56 | Rb3 | 2.40 |
| F14 | 0.85 | 0.095 0.314 0.520 | 0.57 | Rb4 | 2.50 |
| F30 | 0.85 | 0.667 0.514 0.460 | 0.52 | K3 | 2.14 |
| F6 | 0.85 | 0.881 0.586 0.890 | 0.52 | Tl5 | 2.36 |
| F22 | 0.85 | 0.310 0.857 0.640 | 0.54 | Tl2 | 2.36 |
| F13 | 0.85 | 0.000 0.129 0.450 | 0.55 | Tl6 | 2.44 |
| F24 | 0.85 | 0.214 0.514 0.750 | 0.54 | K1 | 2.15 |
| F9 | 0.85 | 0.071 0.700 0.410 | 0.55 | Rb5 | 2.23 |
| F20 | 0.85 | 0.571 0.414 0.920 | 0.55 | K1 | 2.13 |
| F23 | 0.85 | 0.071 0.286 0.900 | 0.54 | K5 | 2.26 |
| F11 | 0.85 | 0.452 0.843 0.300 | 0.57 | K3 | 2.35 |
| Au1 | 0.64 | 0.000 0.143 0.330 | 0.50 | F13 | 1.80 |
| Au2 | 0.64 | 0.381 0.457 0.270 | 0.51 | Hg3 | 2.34 |
| Au6 | 0.64 | 0.048 0.286 0.160 | 0.50 | Au1 | 2.34 |
| Au7 | 0.64 | 0.810 0.129 0.140 | 0.50 | Hg1 | 2.32 |
| Au5 | 0.64 | 0.095 0.400 0.280 | 0.49 | Au2 | 2.34 |
| Au3 | 0.63 | 0.738 0.300 0.300 | 0.52 | Au5 | 2.39 |
| Au4 | 0.63 | 0.333 0.243 0.220 | 0.48 | Hg4 | 2.48 |
| Hg2 | 0.61 | 0.976 0.057 0.010 | 0.50 | F19 | 1.76 |
| Hg1 | 0.61 | 0.714 0.900 0.140 | 0.52 | F8 | 1.75 |
| Hg7 | 0.61 | 0.619 0.043 0.330 | 0.48 | F32 | 1.70 |
| Hg4 | 0.61 | 0.286 0.057 0.160 | 0.48 | F5 | 1.69 |
| Hg5 | 0.61 | 0.405 0.500 0.080 | 0.51 | F10 | 1.86 |
| Hg3 | 0.61 | 0.333 0.271 0.410 | 0.48 | F1 | 1.77 |
| Hg6 | 0.60 | 0.833 0.586 0.170 | 0.46 | F17 | 1.80 |

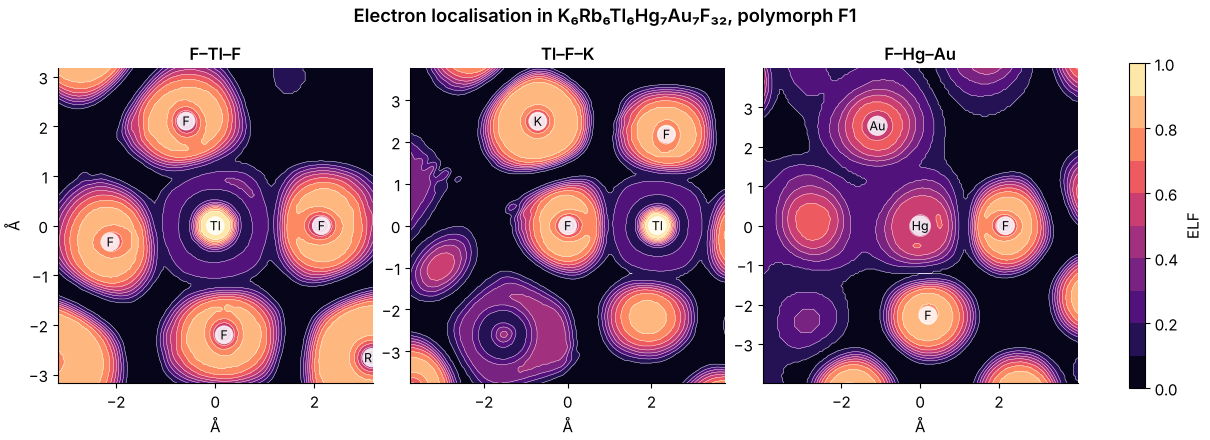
The electron localisation function of the valence electrons in planes through F–Tl–F, Tl–F–K and F–Hg–Au. Atoms within 0.35 Å of a plane are labelled, and values inside their cores mean nothing. Any specks or ragged edges where the density is low are numerical noise.

VASP averages an electron's electrostatic energy in the smooth density over a small sphere round each nucleus. Between atoms of one element, a lower energy tends to bind the core electrons more tightly. It isn't a core level, which also feels exchange and correlation, and the true shape of the atom's own shells inside its sphere. So calculated core levels can split by more or less. These are VASP's values in eV, with the atoms in order of atomic number.

```
 average (electrostatic) potential at core
       1-119.4410       2-118.8382       3-119.2277       4-119.0881       5-119.0749
       6-119.1243       7-118.5544       8-119.4285       9-118.9858      10-119.4437
      11-119.2863      12-119.2828      13-119.3732      14-119.2776      15-119.0518
      16-119.3189      17-119.1296      18-119.2060      19-118.8784      20-119.1901
      21-119.2558      22-119.1754      23-118.9679      24-119.1370      25-119.6920
      26-118.8256      27-119.5668      28-119.2147      29-119.0933      30-119.0160
      31-118.8057      32-119.0156      33 -82.6702      34 -82.4311      35 -82.3014
      36 -82.4450      37 -82.7079      38 -82.6896      39 -57.3798      40 -57.6510
      41 -57.2646      42 -57.6745      43 -57.5726      44 -57.2264      45 -97.1107
      46 -97.6864      47 -97.9380      48 -97.9103      49 -97.7235      50 -97.6575
      51 -97.7605      52 -98.0127      53 -98.1330      54 -98.4152      55 -98.3454
      56 -98.2915      57 -98.1664      58 -98.4657      59 -55.5133      60 -56.0756
      61 -56.0266      62 -56.3189      63 -56.3609      64 -56.1594
```

| Site | Energy at the core (eV) | Below the element's mean (eV) | Madelung potential of the Bader charges (V) | Of the nominal charges (V) |
| --- | --- | --- | --- | --- |
| K1 | -82.670 | +0.13 | -8.81 | -17.16 |
| Rb1 | -57.380 | -0.08 | -9.24 | -22.20 |
| Rb2 | -57.651 | +0.19 | -8.75 | -23.34 |
| Rb3 | -57.265 | -0.20 | -9.30 | -14.27 |
| K2 | -82.431 | -0.11 | -9.05 | -15.48 |
| Rb4 | -57.675 | +0.21 | -9.08 | -20.01 |
| K3 | -82.301 | -0.24 | -9.50 | -11.72 |
| Rb5 | -57.573 | +0.11 | -8.73 | -12.67 |
| K4 | -82.445 | -0.10 | -9.63 | -10.19 |
| K5 | -82.708 | +0.17 | -9.30 | -21.97 |
| Rb6 | -57.226 | -0.24 | -9.51 | -23.26 |
| K6 | -82.690 | +0.15 | -9.47 | -17.94 |
| Tl1 | -55.513 | -0.56 | -8.90 | -19.31 |
| Tl2 | -56.076 | 0.00 | -18.41 | -28.44 |
| Tl3 | -56.027 | -0.05 | -19.29 | -29.82 |
| Tl4 | -56.319 | +0.24 | -9.96 | -0.72 |
| Tl5 | -56.361 | +0.29 | -9.47 | -1.29 |
| Tl6 | -56.159 | +0.08 | -11.73 | -6.30 |
| Hg1 | -98.013 | -0.25 | -7.65 | -0.69 |
| Hg2 | -98.133 | -0.13 | -6.67 | -5.99 |
| Hg3 | -98.415 | +0.15 | -5.50 | +5.60 |
| Hg4 | -98.345 | +0.08 | -5.00 | +8.38 |
| Hg5 | -98.291 | +0.03 | -5.15 | +5.97 |
| Hg6 | -98.166 | -0.10 | -5.99 | +7.09 |
| Hg7 | -98.466 | +0.20 | -5.36 | +8.08 |
| Au1 | -97.111 | -0.57 | +0.92 | +15.17 |
| Au2 | -97.686 | 0.00 | +4.13 | +16.46 |
| Au3 | -97.938 | +0.25 | +5.20 | +22.15 |
| Au4 | -97.910 | +0.23 | +5.17 | +23.96 |
| Au5 | -97.724 | +0.04 | +4.24 | +18.16 |
| Au6 | -97.657 | -0.03 | +5.15 | +20.78 |
| Au7 | -97.760 | +0.08 | +5.33 | +17.48 |
| F1 | -119.441 | +0.29 | +6.48 | +6.46 |
| F2 | -118.838 | -0.32 | +5.66 | +6.14 |
| F3 | -119.228 | +0.07 | +6.71 | -6.51 |
| F4 | -119.088 | -0.07 | +6.11 | -7.22 |
| F5 | -119.075 | -0.08 | +7.12 | +15.14 |
| F6 | -119.124 | -0.03 | +6.44 | +2.23 |
| F7 | -118.554 | -0.60 | +4.61 | -3.91 |
| F8 | -119.428 | +0.27 | +5.64 | +13.06 |
| F9 | -118.986 | -0.17 | +6.33 | +8.06 |
| F10 | -119.444 | +0.29 | +6.92 | +15.90 |
| F11 | -119.286 | +0.13 | +6.77 | +16.85 |
| F12 | -119.283 | +0.13 | +7.03 | -1.55 |
| F13 | -119.373 | +0.22 | +6.70 | +12.79 |
| F14 | -119.278 | +0.12 | +6.38 | +7.19 |
| F15 | -119.052 | -0.10 | +6.03 | -7.40 |
| F16 | -119.319 | +0.16 | +6.31 | -1.75 |
| F17 | -119.130 | -0.03 | +6.80 | +18.17 |
| F18 | -119.206 | +0.05 | +6.68 | +12.49 |
| F19 | -118.878 | -0.28 | +5.60 | +2.21 |
| F20 | -119.190 | +0.03 | +7.32 | +8.15 |
| F21 | -119.256 | +0.10 | +6.99 | -3.52 |
| F22 | -119.175 | +0.02 | +7.06 | -4.85 |
| F23 | -118.968 | -0.19 | +7.53 | +7.49 |
| F24 | -119.137 | -0.02 | +7.47 | -5.51 |
| F25 | -119.692 | +0.54 | +6.52 | +15.99 |
| F26 | -118.826 | -0.33 | +6.39 | -2.51 |
| F27 | -119.567 | +0.41 | +6.16 | +15.25 |
| F28 | -119.215 | +0.06 | +6.78 | -6.14 |
| F29 | -119.093 | -0.06 | +6.79 | -6.58 |
| F30 | -119.016 | -0.14 | +6.43 | +3.70 |
| F31 | -118.806 | -0.35 | +6.27 | -7.56 |
| F32 | -119.016 | -0.14 | +5.92 | +11.79 |

The Madelung potentials are Ewald sums over point charges at the other nuclei. A higher one binds electrons more tightly, but it leaves out the atom's own charge and the shapes of its neighbours, so it need not follow small shifts. Their energy, E = ½ Σ qV, is -3.16 eV per atom with the Bader charges and -2.09 with the nominal ones.
